# The search for the structures of Zr5Po4F12

The nominal charges in Zr5Po4F12 are Zr +4, Po -2 and F -1. A search relaxed 12794 starts, in cells of up to 63 atoms, and found 1447 distinct states, numbered from the lowest. These energies come from the open learned potential PET-MAD (pet-mad-s v1.6.0), an open potential that learned r²SCAN, not from DFT, and are for static structures at zero pressure. They are in meV per atom above the lowest state. A structure is given by its space group, its conventional cell in Å and degrees, and one atom of each site, with its Wyckoff position and fractional coordinates. Wave vectors and meshes refer to the primitive cell that was calculated, which isn't always the one printed. An atom's neighbours are those within 1.2 times the distance of its nearest, with each distance scaled by the two atoms' covalent radii, and any within the sum of those radii.

## The course of the search

Of the states, 13 lie within 5 meV/atom of the lowest, 33 within 10, 189 within 25, 578 within 50 and 957 within 100. After the first search, 3 more lineages each began from starts of their own, and then all were merged. Before the merger the first search ended at +4.7 meV/atom, and the others at 0.0, +2.4 and +17.8. No start reached the lowest state directly: it came from changing or reordering another, so a lower state may well exist. Within 50 meV/atom of it, starts reached 578 states, 337 of them only once and 48 twice. By the Chao1 estimate about 1155 more in that range were missed.

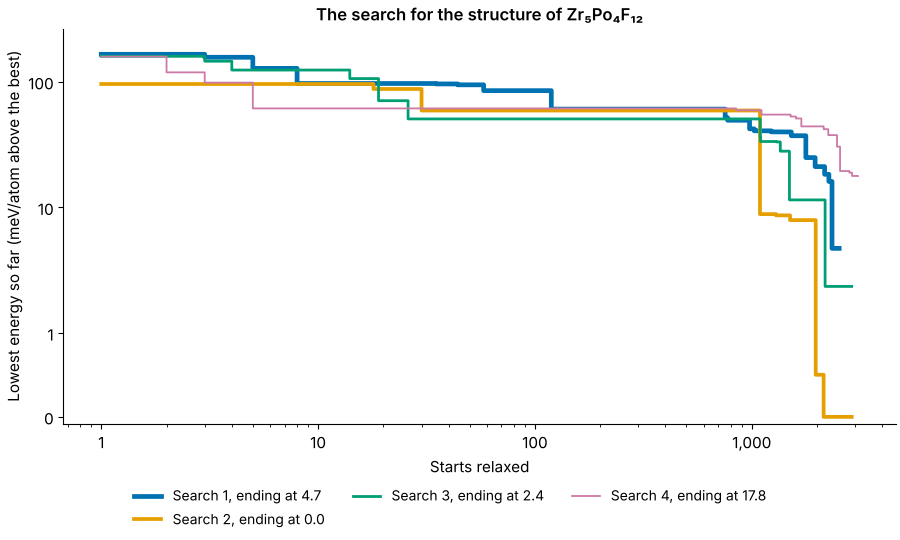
The lowest energy against the number of starts in 4 independent searches, which ended at 4.7, 0.0, 2.4 and 17.8 meV/atom above the lowest state. They were then merged, and 1,320 more starts, not shown, found nothing lower. The energy axis is linear up to 1 meV/atom and logarithmic above.

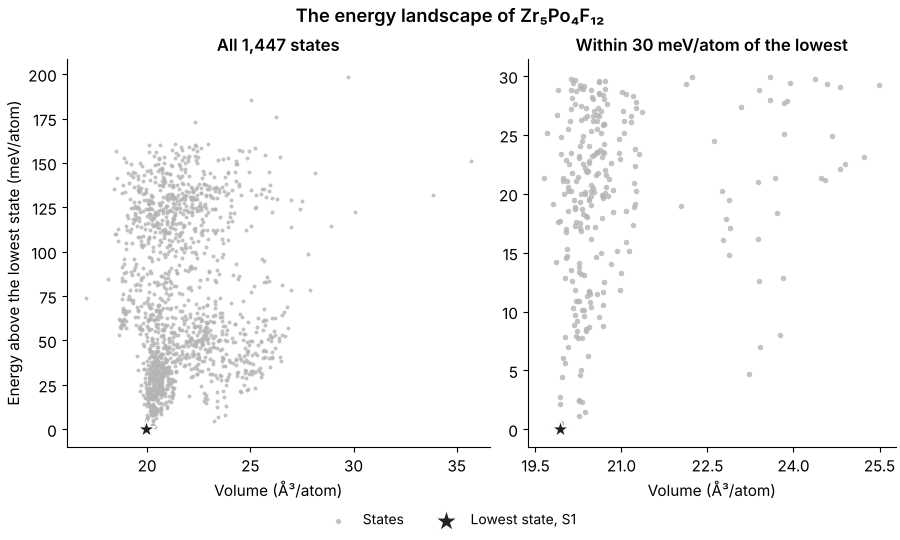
The energy and volume of the 1,447 states that the search relaxed fully, of which 262 lie within 30 meV/atom of the lowest. The lowest, S1, has space group P1 and 19.93 Å³/atom. Only the lower starts were followed to the end, so high states are under-counted.

## The low-lying structures

S1, with 42 atoms in the cell that was calculated:
P1; a 7.804, b 7.873, c 14.858, α 96.6, β 101.9, γ 107.4
Zr 0.182 0.216 0.248
Zr 0.574 0.456 0.749
Zr 0.012 0.290 0.739
Zr 0.172 0.294 0.489
Zr 0.923 0.349 0.970
Zr 0.180 0.763 0.247
Zr 0.577 0.952 0.726
Zr 0.001 0.790 0.726
Zr 0.163 0.782 0.481
Zr 0.934 0.852 0.973
Po 0.600 0.499 0.954
Po 0.853 0.873 0.166
Po 0.302 0.502 0.132
Po 0.414 0.090 0.400
Po 0.601 0.992 0.932
Po 0.874 0.376 0.170
Po 0.332 0.006 0.129
Po 0.396 0.581 0.396
F 0.123 0.364 0.882
F 0.079 0.059 0.705
F 0.005 0.184 0.362
F 0.041 0.307 0.601
F 0.402 0.367 0.599
F 0.016 0.744 0.586
F 0.745 0.153 0.656
F 0.032 0.134 0.990
F 0.093 0.021 0.508
F 0.297 0.377 0.755
F 0.864 0.080 0.804
F 0.403 0.874 0.587
F 0.112 0.907 0.865
F 0.490 0.177 0.726
F 0.992 0.733 0.355
F 0.085 0.570 0.751
F 0.753 0.838 0.665
F 0.817 0.379 0.808
F 0.767 0.530 0.667
F 0.033 0.631 0.967
F 0.051 0.500 0.477
F 0.288 0.870 0.735
F 0.807 0.710 0.815
F 0.484 0.672 0.720
Zr has 7 or 8 Po/F at 1.98–3.26 Å (uncounted ones from 2.92).
Volume 19.93 Å³/atom. Energy 0.0 meV/atom.
By those neighbours, the Zr polyhedra share corners, edges and faces with one another and form a three-dimensional network. All the bonds between cations and anions together form a three-dimensional network.

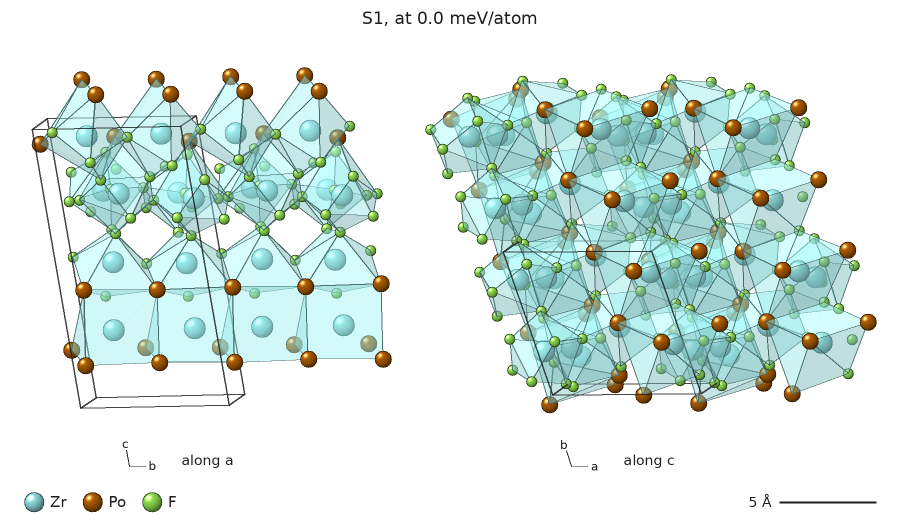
S1, at 0.0 meV/atom, seen along a (left) and along c (right), with its conventional cell outlined. Polyhedra are drawn round Zr.

S2, with 42 atoms in the cell that was calculated:
P1; a 7.704, b 8.669, c 14.497, α 98.3, β 97.7, γ 116.3
Zr 0.988 0.930 0.761
Zr 0.782 0.802 0.266
Zr 0.538 0.276 0.272
Zr 0.744 0.650 0.520
Zr 0.305 0.963 0.033
Zr 0.446 0.929 0.761
Zr 0.277 0.802 0.267
Zr 0.998 0.275 0.271
Zr 0.290 0.648 0.520
Zr 0.798 0.955 0.029
Po 0.427 0.685 0.087
Po 0.624 0.697 0.843
Po 0.378 0.191 0.882
Po 0.702 0.973 0.609
Po 0.907 0.644 0.090
Po 0.122 0.694 0.852
Po 0.871 0.178 0.874
Po 0.212 0.993 0.606
F 0.486 0.256 0.129
F 0.468 0.527 0.566
F 0.827 0.646 0.657
F 0.613 0.409 0.416
F 0.840 0.763 0.406
F 0.265 0.267 0.277
F 0.462 0.079 0.350
F 0.099 0.054 0.040
F 0.492 0.643 0.433
F 0.599 0.536 0.257
F 0.683 0.128 0.229
F 0.252 0.764 0.407
F 0.960 0.256 0.129
F 0.559 0.836 0.316
F 0.274 0.646 0.657
F 0.130 0.409 0.415
F 0.309 0.005 0.189
F 0.850 0.427 0.299
F 0.917 0.079 0.349
F 0.602 0.058 0.031
F 0.981 0.581 0.511
F 0.189 0.537 0.257
F 0.912 0.003 0.188
F 0.083 0.889 0.308
Zr has 7 or 8 Po/F at 2.00–3.35 Å (uncounted ones from 3.33).
Volume 19.94 Å³/atom. Energy +0.5 meV/atom.
By those neighbours, the Zr polyhedra share corners, edges and faces with one another and form a three-dimensional network. All the bonds between cations and anions together form a three-dimensional network.

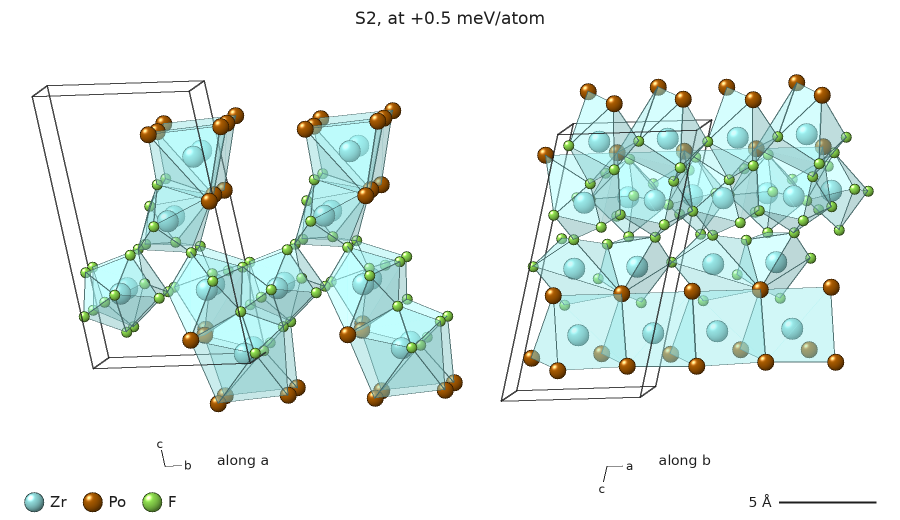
S2, at +0.5 meV/atom, seen along a (left) and along b (right), with its conventional cell outlined. Polyhedra are drawn round Zr.

S3, with 42 atoms in the cell that was calculated:
P1; a 7.782, b 8.418, c 14.577, α 86.5, β 80.5, γ 64.6
Zr 0.125 0.950 0.252
Zr 0.105 0.837 0.704
Zr 0.791 0.385 0.731
Zr 0.009 0.086 0.495
Zr 0.419 0.059 0.998
Zr 0.664 0.949 0.250
Zr 0.590 0.849 0.733
Zr 0.331 0.315 0.752
Zr 0.491 0.101 0.487
Zr 0.940 0.037 0.978
Po 0.554 0.339 0.920
Po 0.790 0.229 0.166
Po 0.522 0.751 0.138
Po 0.917 0.804 0.398
Po 0.057 0.340 0.938
Po 0.287 0.229 0.183
Po 0.029 0.741 0.129
Po 0.412 0.821 0.397
F 0.683 0.607 0.814
F 0.542 0.408 0.692
F 0.702 0.187 0.497
F 0.201 0.217 0.476
F 0.203 0.984 0.601
F 0.211 0.658 0.610
F 0.738 0.616 0.650
F 0.231 0.940 0.989
F 0.886 0.293 0.592
F 0.938 0.118 0.742
F 0.057 0.889 0.856
F 0.915 0.950 0.603
F 0.200 0.579 0.779
F 0.524 0.914 0.871
F 0.521 0.187 0.358
F 0.373 0.264 0.605
F 0.576 0.923 0.594
F 0.311 0.072 0.749
F 0.055 0.391 0.714
F 0.725 0.947 0.987
F 0.984 0.177 0.366
F 0.604 0.094 0.732
F 0.866 0.792 0.752
F 0.382 0.762 0.730
Zr has 6 to 8 Po/F at 1.92–3.28 Å (uncounted ones from 3.04).
Volume 20.26 Å³/atom. Energy +1.2 meV/atom.
By those neighbours, the Zr polyhedra share corners, edges and faces with one another and form a three-dimensional network. All the bonds between cations and anions together form a three-dimensional network.

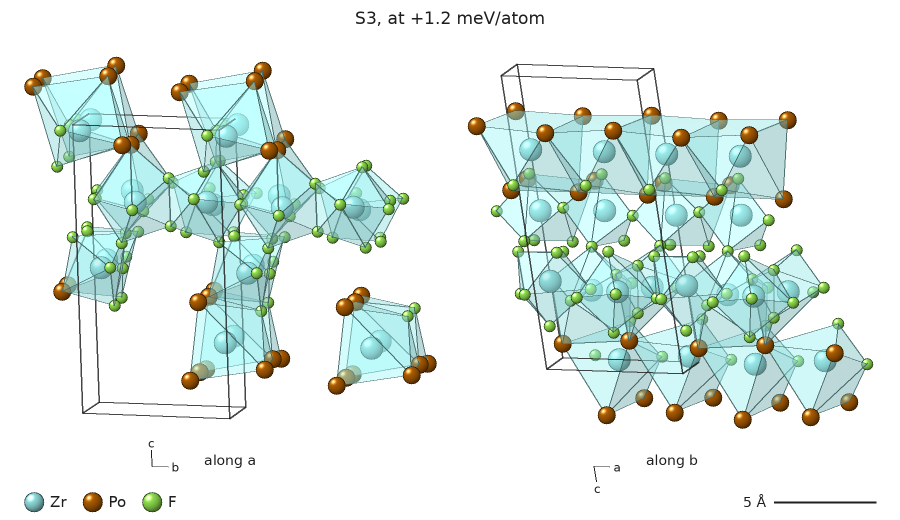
S3, at +1.2 meV/atom, seen along a (left) and along b (right), with its conventional cell outlined. Polyhedra are drawn round Zr.

S4, with 42 atoms in the cell that was calculated:
P1; a 7.804, b 8.511, c 14.552, α 86.8, β 82.5, γ 63.2
Zr 0.891 0.948 0.743
Zr 0.086 0.827 0.293
Zr 0.814 0.376 0.263
Zr 0.899 0.085 0.501
Zr 0.545 0.048 0.003
Zr 0.427 0.948 0.746
Zr 0.585 0.841 0.266
Zr 0.352 0.308 0.250
Zr 0.384 0.100 0.513
Zr 0.048 0.033 0.025
Po 0.139 0.331 0.074
Po 0.005 0.210 0.832
Po 0.735 0.737 0.860
Po 0.257 0.818 0.602
Po 0.637 0.331 0.076
Po 0.498 0.235 0.825
Po 0.223 0.759 0.859
Po 0.759 0.805 0.594
F 0.725 0.599 0.183
F 0.053 0.392 0.297
F 0.086 0.206 0.515
F 0.588 0.196 0.508
F 0.843 0.956 0.395
F 0.147 0.650 0.388
F 0.684 0.609 0.346
F 0.847 0.937 0.010
F 0.825 0.287 0.404
F 0.952 0.107 0.256
F 0.103 0.875 0.140
F 0.142 0.962 0.396
F 0.230 0.569 0.219
F 0.586 0.905 0.128
F 0.322 0.189 0.643
F 0.333 0.261 0.396
F 0.508 0.919 0.405
F 0.615 0.078 0.261
F 0.541 0.395 0.300
F 0.352 0.936 0.009
F 0.813 0.175 0.632
F 0.318 0.074 0.258
F 0.373 0.765 0.258
F 0.875 0.771 0.253
Zr has 7 or 8 Po/F at 1.92–3.32 Å (uncounted ones from 3.27).
Volume 20.37 Å³/atom. Energy +1.5 meV/atom.
By those neighbours, the Zr polyhedra share corners, edges and faces with one another and form a three-dimensional network. All the bonds between cations and anions together form a three-dimensional network.

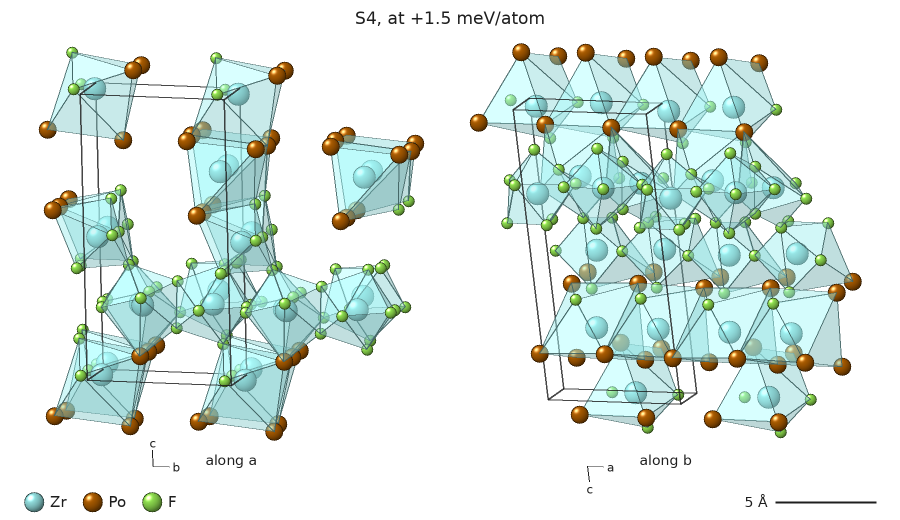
S4, at +1.5 meV/atom, seen along a (left) and along b (right), with its conventional cell outlined. Polyhedra are drawn round Zr.

S5, with 42 atoms in the cell that was calculated:
P1; a 7.808, b 7.875, c 14.846, α 96.6, β 101.8, γ 107.4
Zr 0.178 0.213 0.246
Zr 0.571 0.453 0.748
Zr 0.009 0.287 0.739
Zr 0.170 0.293 0.489
Zr 0.920 0.347 0.969
Zr 0.177 0.762 0.245
Zr 0.574 0.949 0.726
Zr 0.998 0.788 0.725
Zr 0.161 0.782 0.480
Zr 0.931 0.850 0.973
Po 0.597 0.496 0.954
Po 0.850 0.871 0.166
Po 0.298 0.500 0.130
Po 0.411 0.087 0.399
Po 0.599 0.989 0.932
Po 0.873 0.373 0.170
Po 0.328 0.004 0.126
Po 0.394 0.579 0.394
F 0.120 0.362 0.881
F 0.076 0.056 0.705
F 0.003 0.184 0.361
F 0.039 0.305 0.601
F 0.401 0.365 0.599
F 0.013 0.743 0.586
F 0.742 0.150 0.656
F 0.028 0.132 0.988
F 0.090 0.020 0.507
F 0.294 0.374 0.755
F 0.861 0.078 0.803
F 0.401 0.872 0.587
F 0.109 0.905 0.865
F 0.487 0.174 0.726
F 0.989 0.729 0.354
F 0.082 0.568 0.751
F 0.750 0.836 0.665
F 0.814 0.376 0.808
F 0.764 0.527 0.667
F 0.029 0.629 0.965
F 0.051 0.500 0.478
F 0.285 0.868 0.734
F 0.804 0.708 0.815
F 0.481 0.669 0.721
Zr has 7 or 8 Po/F at 1.98–3.24 Å (uncounted ones from 2.91).
Volume 19.94 Å³/atom. Energy +2.1 meV/atom.
By those neighbours, the Zr polyhedra share corners, edges and faces with one another and form a three-dimensional network. All the bonds between cations and anions together form a three-dimensional network.

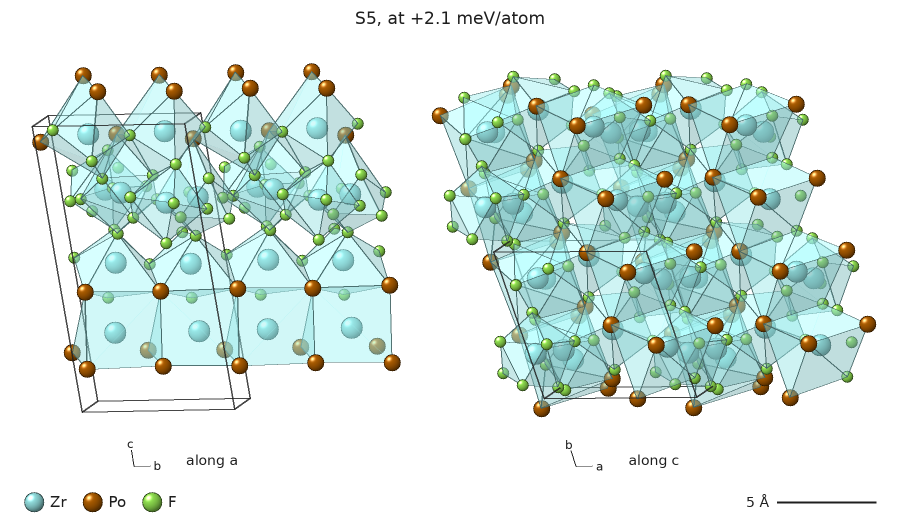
S5, at +2.1 meV/atom, seen along a (left) and along c (right), with its conventional cell outlined. Polyhedra are drawn round Zr.

S6, with 42 atoms in the cell that was calculated:
P1; a 7.747, b 8.656, c 14.773, α 90.8, β 104.6, γ 116.0
Zr 0.545 0.360 0.276
Zr 0.859 0.968 0.750
Zr 0.295 0.092 0.511
Zr 0.800 0.900 0.273
Zr 0.798 0.094 0.017
Zr 0.080 0.438 0.271
Zr 0.321 0.966 0.748
Zr 0.784 0.101 0.523
Zr 0.289 0.892 0.253
Zr 0.250 0.093 0.015
Po 0.414 0.433 0.437
Po 0.765 0.247 0.838
Po 0.051 0.776 0.862
Po 0.930 0.812 0.593
Po 0.910 0.432 0.440
Po 0.281 0.258 0.843
Po 0.548 0.783 0.855
Po 0.446 0.829 0.594
F 0.692 0.642 0.290
F 0.528 0.090 0.015
F 0.374 0.183 0.649
F 0.232 0.701 0.343
F 0.728 0.954 0.395
F 0.984 0.830 0.220
F 0.725 0.936 0.133
F 0.262 0.126 0.246
F 0.124 0.632 0.179
F 0.615 0.219 0.552
F 0.311 0.434 0.222
F 0.955 0.164 0.285
F 0.410 0.020 0.397
F 0.452 0.289 0.122
F 0.931 0.197 0.659
F 0.962 0.951 0.033
F 0.050 0.944 0.389
F 0.495 0.808 0.237
F 0.103 0.246 0.019
F 0.917 0.284 0.132
F 0.568 0.120 0.262
F 0.077 0.171 0.518
F 0.803 0.441 0.228
F 0.278 0.923 0.113
Zr has 6 to 8 Po/F at 1.99–3.16 Å (uncounted ones from 2.80).
Volume 20.31 Å³/atom. Energy +2.4 meV/atom.
By those neighbours, the Zr polyhedra share corners, edges and faces with one another and form a three-dimensional network. All the bonds between cations and anions together form a three-dimensional network.

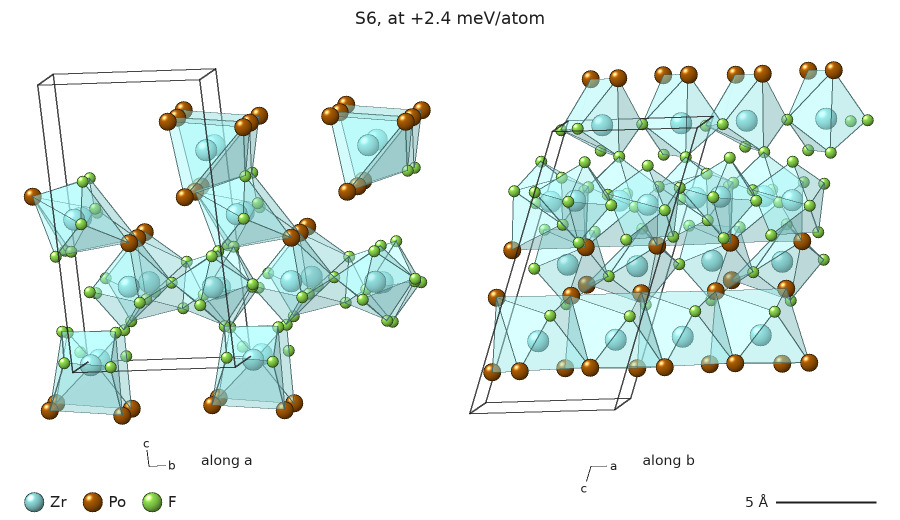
S6, at +2.4 meV/atom, seen along a (left) and along b (right), with its conventional cell outlined. Polyhedra are drawn round Zr.

S7, with 42 atoms in the cell that was calculated:
P1; a 7.709, b 8.618, c 14.448, α 87.6, β 82.3, γ 63.5
Zr 0.698 0.392 0.248
Zr 0.562 0.508 0.725
Zr 0.810 0.968 0.736
Zr 0.764 0.231 0.489
Zr 0.579 0.295 0.984
Zr 0.240 0.392 0.248
Zr 0.022 0.507 0.727
Zr 0.309 0.969 0.735
Zr 0.216 0.234 0.488
Zr 0.084 0.291 0.987
Po 0.489 0.012 0.920
Po 0.123 0.115 0.169
Po 0.397 0.598 0.129
Po 0.871 0.512 0.394
Po 0.002 0.991 0.912
Po 0.632 0.108 0.163
Po 0.895 0.589 0.136
Po 0.353 0.539 0.395
F 0.509 0.450 0.866
F 0.044 0.019 0.694
F 0.782 0.159 0.357
F 0.810 0.043 0.588
F 0.644 0.233 0.735
F 0.383 0.741 0.659
F 0.002 0.741 0.660
F 0.786 0.391 0.978
F 0.071 0.088 0.449
F 0.162 0.422 0.593
F 0.844 0.736 0.807
F 0.834 0.396 0.776
F 0.060 0.448 0.867
F 0.764 0.598 0.660
F 0.334 0.159 0.357
F 0.309 0.044 0.588
F 0.284 0.514 0.741
F 0.586 0.940 0.688
F 0.941 0.284 0.578
F 0.276 0.399 0.995
F 0.513 0.181 0.499
F 0.209 0.233 0.735
F 0.471 0.736 0.806
F 0.574 0.421 0.592
Zr has 7 or 8 Po/F at 1.99–3.29 Å (uncounted ones from 3.23).
Volume 20.26 Å³/atom. Energy +2.4 meV/atom.
By those neighbours, the Zr polyhedra share corners, edges and faces with one another and form a three-dimensional network. All the bonds between cations and anions together form a three-dimensional network.

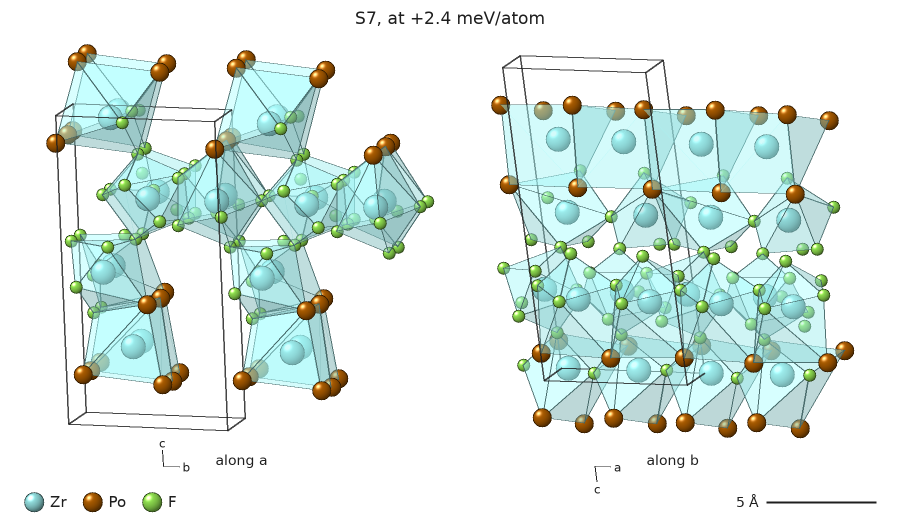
S7, at +2.4 meV/atom, seen along a (left) and along b (right), with its conventional cell outlined. Polyhedra are drawn round Zr.

S8, with 42 atoms in the cell that was calculated:
P1; a 7.699, b 8.506, c 14.699, α 85.6, β 82.3, γ 63.2
Zr 0.161 0.943 0.251
Zr 0.108 0.814 0.727
Zr 0.798 0.354 0.726
Zr 0.004 0.092 0.482
Zr 0.410 0.032 0.983
Zr 0.624 0.941 0.251
Zr 0.568 0.814 0.727
Zr 0.337 0.354 0.726
Zr 0.515 0.092 0.483
Zr 0.921 0.035 0.981
Po 0.540 0.320 0.911
Po 0.780 0.209 0.168
Po 0.528 0.725 0.141
Po 0.920 0.817 0.398
Po 0.037 0.320 0.931
Po 0.280 0.220 0.164
Po 0.020 0.745 0.143
Po 0.424 0.803 0.408
F 0.708 0.579 0.805
F 0.650 0.201 0.699
F 0.702 0.212 0.473
F 0.212 0.180 0.497
F 0.016 0.929 0.594
F 0.496 0.506 0.708
F 0.740 0.601 0.644
F 0.229 0.907 0.979
F 0.879 0.283 0.586
F 0.005 0.090 0.736
F 0.327 0.797 0.804
F 0.830 0.830 0.729
F 0.164 0.580 0.805
F 0.557 0.890 0.863
F 0.476 0.185 0.355
F 0.397 0.282 0.586
F 0.612 0.930 0.595
F 0.066 0.368 0.704
F 0.191 0.600 0.644
F 0.704 0.945 0.004
F 0.016 0.185 0.355
F 0.389 0.089 0.737
F 0.974 0.890 0.863
F 0.345 0.842 0.646
Zr has 7 or 8 Po/F at 1.98–3.24 Å (uncounted ones from 2.95).
Volume 20.26 Å³/atom. Energy +2.5 meV/atom.
By those neighbours, the Zr polyhedra share corners, edges and faces with one another and form a three-dimensional network. All the bonds between cations and anions together form a three-dimensional network.

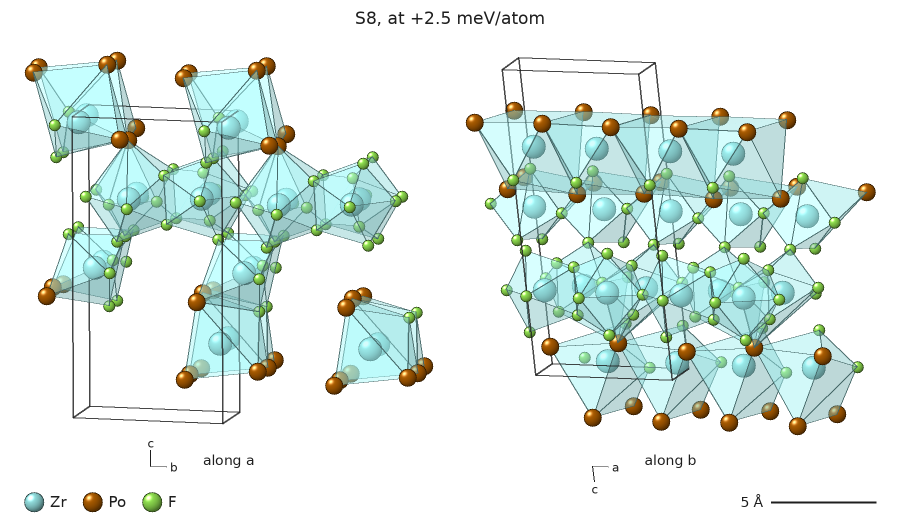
S8, at +2.5 meV/atom, seen along a (left) and along b (right), with its conventional cell outlined. Polyhedra are drawn round Zr.

S9, with 42 atoms in the cell that was calculated:
P1; a 7.704, b 8.665, c 14.488, α 98.3, β 97.7, γ 116.3
Zr 0.001 0.946 0.760
Zr 0.795 0.817 0.264
Zr 0.550 0.291 0.271
Zr 0.757 0.666 0.519
Zr 0.318 0.980 0.031
Zr 0.459 0.946 0.759
Zr 0.290 0.817 0.265
Zr 0.010 0.290 0.269
Zr 0.302 0.663 0.518
Zr 0.810 0.971 0.027
Po 0.440 0.701 0.085
Po 0.635 0.714 0.841
Po 0.134 0.712 0.850
Po 0.710 0.988 0.606
Po 0.918 0.659 0.087
Po 0.391 0.209 0.880
Po 0.883 0.195 0.872
Po 0.220 0.009 0.604
F 0.499 0.271 0.127
F 0.480 0.543 0.565
F 0.840 0.664 0.655
F 0.626 0.424 0.414
F 0.852 0.779 0.404
F 0.278 0.284 0.275
F 0.473 0.094 0.348
F 0.112 0.070 0.038
F 0.504 0.656 0.430
F 0.612 0.552 0.255
F 0.694 0.142 0.227
F 0.264 0.778 0.405
F 0.971 0.272 0.126
F 0.572 0.851 0.314
F 0.286 0.663 0.655
F 0.141 0.424 0.413
F 0.321 0.021 0.187
F 0.862 0.442 0.296
F 0.929 0.093 0.347
F 0.613 0.073 0.028
F 0.993 0.596 0.509
F 0.201 0.552 0.255
F 0.927 0.020 0.186
F 0.095 0.902 0.305
Zr has 7 or 8 Po/F at 2.00–3.35 Å (uncounted ones from 3.32).
Volume 19.93 Å³/atom. Energy +2.7 meV/atom.
By those neighbours, the Zr polyhedra share corners, edges and faces with one another and form a three-dimensional network. All the bonds between cations and anions together form a three-dimensional network.

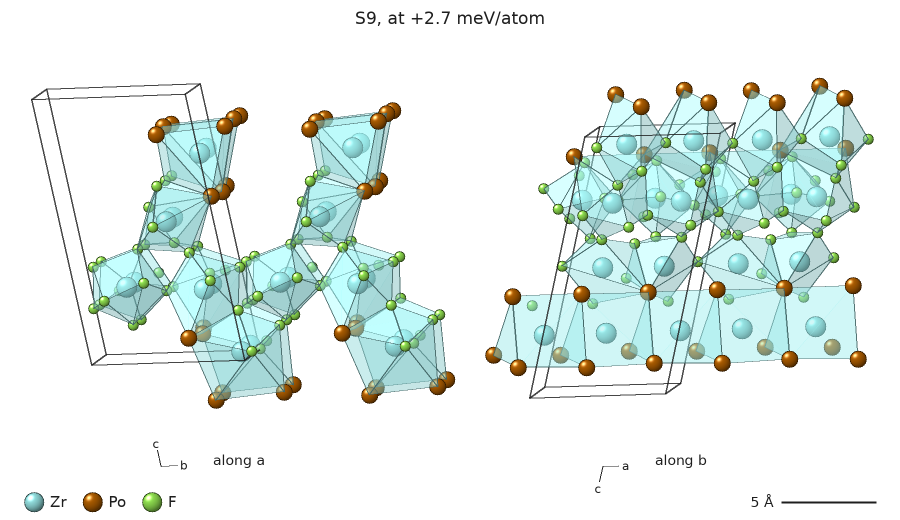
S9, at +2.7 meV/atom, seen along a (left) and along b (right), with its conventional cell outlined. Polyhedra are drawn round Zr.

S10, with 42 atoms in the cell that was calculated:
P1; a 7.806, b 7.870, c 14.876, α 96.5, β 102.0, γ 107.3
Zr 0.167 0.731 0.244
Zr 0.562 0.466 0.746
Zr 0.988 0.800 0.721
Zr 0.153 0.803 0.478
Zr 0.919 0.863 0.967
Zr 0.168 0.268 0.244
Zr 0.565 0.962 0.725
Zr 0.999 0.300 0.737
Zr 0.160 0.304 0.487
Zr 0.919 0.367 0.971
Po 0.591 0.512 0.950
Po 0.840 0.379 0.166
Po 0.299 0.011 0.128
Po 0.384 0.095 0.392
Po 0.590 0.007 0.932
Po 0.860 0.889 0.166
Po 0.312 0.519 0.126
Po 0.401 0.599 0.398
F 0.099 0.917 0.861
F 0.072 0.580 0.746
F 0.980 0.711 0.351
F 0.001 0.767 0.582
F 0.390 0.375 0.597
F 0.026 0.308 0.598
F 0.731 0.164 0.655
F 0.024 0.645 0.963
F 0.067 0.527 0.489
F 0.275 0.879 0.731
F 0.806 0.390 0.806
F 0.392 0.888 0.585
F 0.112 0.375 0.879
F 0.477 0.187 0.725
F 0.992 0.228 0.358
F 0.068 0.070 0.704
F 0.740 0.851 0.662
F 0.850 0.090 0.802
F 0.753 0.541 0.663
F 0.019 0.147 0.986
F 0.057 0.027 0.495
F 0.285 0.388 0.753
F 0.795 0.722 0.811
F 0.472 0.682 0.717
Zr has 7 or 8 Po/F at 1.99–3.23 Å (uncounted ones from 2.98).
Volume 19.95 Å³/atom. Energy +4.5 meV/atom.
By those neighbours, the Zr polyhedra share corners, edges and faces with one another and form a three-dimensional network. All the bonds between cations and anions together form a three-dimensional network.

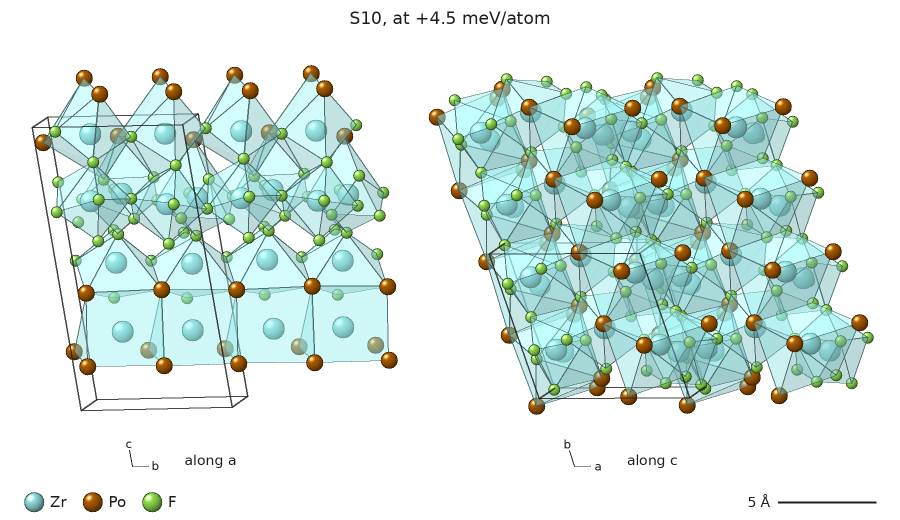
S10, at +4.5 meV/atom, seen along a (left) and along c (right), with its conventional cell outlined. Polyhedra are drawn round Zr.

S11, with 42 atoms in the cell that was calculated:
P1; a 7.710, b 8.620, c 14.465, α 87.7, β 82.2, γ 63.5
Zr 0.702 0.387 0.252
Zr 0.566 0.503 0.729
Zr 0.813 0.964 0.738
Zr 0.766 0.228 0.492
Zr 0.584 0.293 0.987
Zr 0.244 0.388 0.252
Zr 0.026 0.503 0.730
Zr 0.312 0.964 0.738
Zr 0.220 0.228 0.492
Zr 0.089 0.288 0.990
Po 0.494 0.010 0.923
Po 0.130 0.114 0.172
Po 0.400 0.595 0.133
Po 0.878 0.506 0.398
Po 0.007 0.989 0.914
Po 0.636 0.106 0.166
Po 0.900 0.584 0.141
Po 0.362 0.534 0.400
F 0.512 0.447 0.870
F 0.312 0.040 0.592
F 0.787 0.156 0.360
F 0.812 0.039 0.592
F 0.648 0.229 0.739
F 0.387 0.736 0.661
F 0.006 0.735 0.662
F 0.789 0.389 0.982
F 0.075 0.084 0.452
F 0.167 0.416 0.597
F 0.849 0.732 0.810
F 0.837 0.393 0.781
F 0.064 0.445 0.871
F 0.768 0.592 0.664
F 0.338 0.155 0.360
F 0.589 0.935 0.691
F 0.288 0.512 0.745
F 0.474 0.733 0.809
F 0.945 0.278 0.581
F 0.280 0.395 0.000
F 0.517 0.175 0.501
F 0.213 0.229 0.739
F 0.048 0.014 0.697
F 0.577 0.417 0.596
Zr has 7 or 8 Po/F at 1.99–3.29 Å (uncounted ones from 3.23).
Volume 20.28 Å³/atom. Energy +4.6 meV/atom.
By those neighbours, the Zr polyhedra share corners, edges and faces with one another and form a three-dimensional network. All the bonds between cations and anions together form a three-dimensional network.

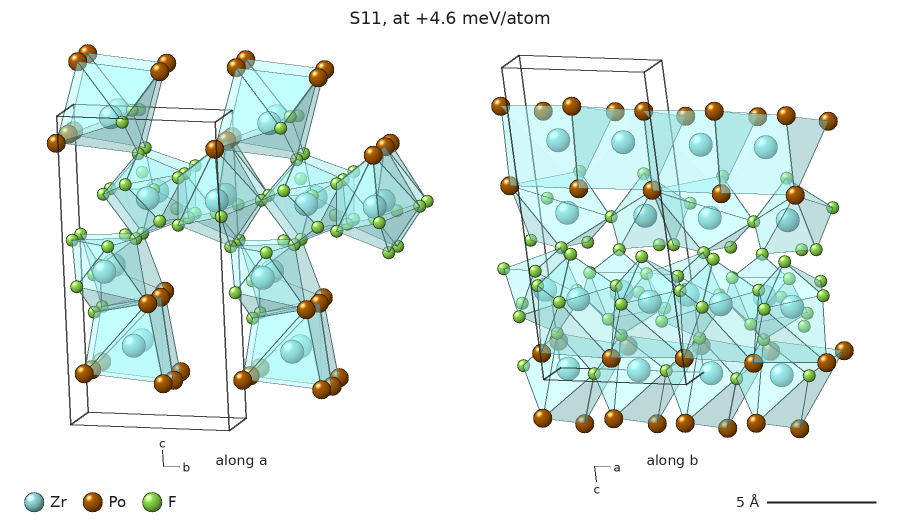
S11, at +4.6 meV/atom, seen along a (left) and along b (right), with its conventional cell outlined. Polyhedra are drawn round Zr.

S12, with 42 atoms in the cell that was calculated:
P1; a 4.098, b 6.827, c 34.889, α 88.5, β 89.6, γ 89.1
Zr 0.822 0.681 0.740
Zr 0.147 0.022 0.244
Zr 0.937 0.991 0.531
Zr 0.327 0.846 0.958
Zr 0.104 0.173 0.417
Zr 0.167 0.877 0.074
Zr 0.333 0.383 0.006
Zr 0.918 0.494 0.506
Zr 0.322 0.177 0.740
Zr 0.644 0.523 0.245
Po 0.329 0.523 0.687
Po 0.320 0.836 0.794
Po 0.643 0.179 0.298
Po 0.151 0.367 0.191
Po 0.654 0.867 0.191
Po 0.142 0.681 0.298
Po 0.829 0.023 0.687
Po 0.820 0.336 0.793
F 0.353 0.162 0.046
F 0.189 0.551 0.049
F 0.590 0.646 0.995
F 0.991 0.440 0.449
F 0.161 0.093 0.474
F 0.417 0.557 0.501
F 0.321 0.824 0.904
F 0.831 0.309 0.006
F 0.337 0.152 0.966
F 0.131 0.288 0.542
F 0.887 0.784 0.486
F 0.925 0.674 0.552
F 0.819 0.910 0.949
F 0.116 0.876 0.013
F 0.142 0.550 0.959
F 0.881 0.018 0.585
F 0.673 0.227 0.505
F 0.426 0.922 0.535
F 0.668 0.833 0.068
F 0.042 0.079 0.108
F 0.193 0.701 0.117
F 0.098 0.925 0.394
F 0.135 0.348 0.373
F 0.604 0.172 0.420
Zr has 6 to 8 Po/F at 1.90–3.00 Å (uncounted ones from 2.41).
Volume 23.23 Å³/atom. Energy +4.7 meV/atom.
By those neighbours, the Zr polyhedra share corners and edges with one another and form sheets. All the bonds between cations and anions together form sheets.

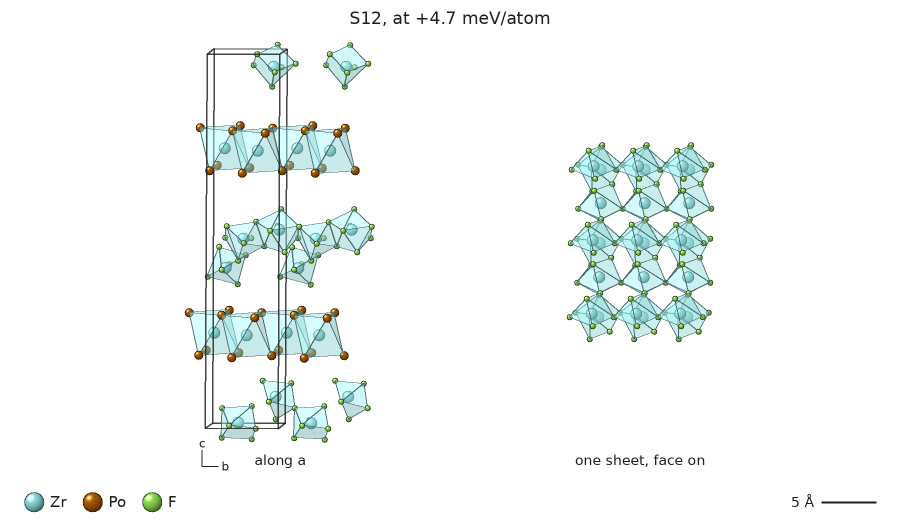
S12, at +4.7 meV/atom, seen along a (left) and as one sheet, face on (right), with its conventional cell outlined. Polyhedra are drawn round Zr.

S13, with 42 atoms in the cell that was calculated:
P1; a 7.706, b 8.602, c 14.508, α 89.4, β 82.2, γ 63.6
Zr 0.192 0.381 0.254
Zr 0.054 0.500 0.727
Zr 0.302 0.962 0.734
Zr 0.261 0.213 0.488
Zr 0.569 0.301 0.989
Zr 0.734 0.381 0.253
Zr 0.514 0.499 0.728
Zr 0.800 0.962 0.734
Zr 0.714 0.215 0.488
Zr 0.062 0.306 0.987
Po 0.487 0.999 0.909
Po 0.617 0.113 0.165
Po 0.386 0.583 0.150
Po 0.852 0.524 0.405
Po 0.974 0.019 0.919
Po 0.125 0.105 0.158
Po 0.887 0.594 0.143
Po 0.368 0.497 0.403
F 0.545 0.449 0.869
F 0.538 0.009 0.692
F 0.281 0.145 0.355
F 0.304 0.028 0.587
F 0.702 0.227 0.736
F 0.878 0.728 0.658
F 0.496 0.728 0.659
F 0.758 0.414 0.996
F 0.570 0.070 0.446
F 0.661 0.405 0.595
F 0.334 0.734 0.806
F 0.134 0.227 0.735
F 0.001 0.450 0.868
F 0.258 0.585 0.662
F 0.829 0.146 0.354
F 0.805 0.030 0.587
F 0.774 0.511 0.744
F 0.079 0.929 0.687
F 0.438 0.266 0.578
F 0.270 0.400 0.981
F 0.013 0.159 0.496
F 0.325 0.391 0.777
F 0.957 0.734 0.806
F 0.069 0.405 0.594
Zr has 7 or 8 Po/F at 2.00–3.30 Å (uncounted ones from 3.25).
Volume 20.29 Å³/atom. Energy +5.0 meV/atom.
By those neighbours, the Zr polyhedra share corners, edges and faces with one another and form a three-dimensional network. All the bonds between cations and anions together form a three-dimensional network.

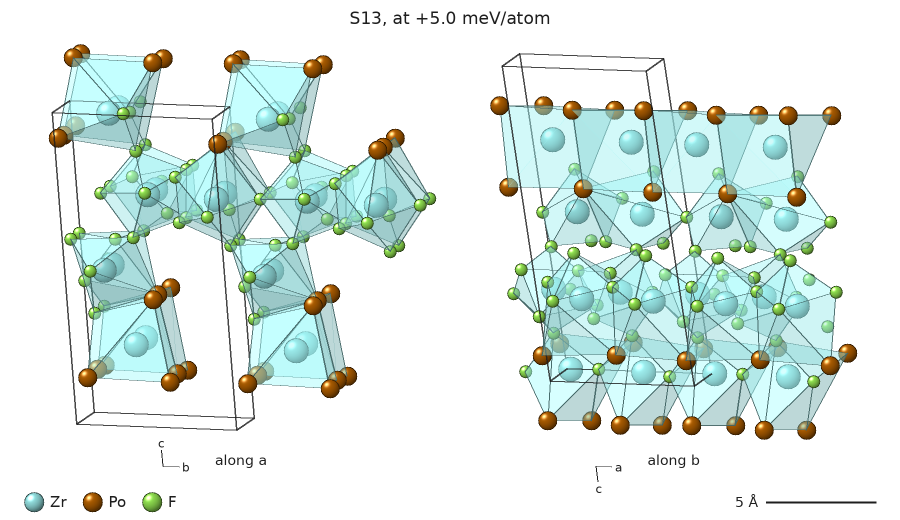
S13, at +5.0 meV/atom, seen along a (left) and along b (right), with its conventional cell outlined. Polyhedra are drawn round Zr.

S14, with 42 atoms in the cell that was calculated:
P1; a 7.898, b 8.003, c 14.511, α 101.4, β 96.7, γ 107.8
Zr 0.781 0.815 0.749
Zr 0.542 0.418 0.245
Zr 0.710 0.975 0.258
Zr 0.695 0.797 0.506
Zr 0.653 0.082 0.028
Zr 0.232 0.814 0.746
Zr 0.042 0.402 0.274
Zr 0.222 0.006 0.286
Zr 0.198 0.806 0.495
Zr 0.152 0.071 0.023
Po 0.502 0.397 0.038
Po 0.127 0.141 0.825
Po 0.499 0.711 0.871
Po 0.895 0.574 0.600
Po 0.012 0.401 0.068
Po 0.620 0.119 0.821
Po 0.995 0.680 0.875
Po 0.415 0.594 0.606
F 0.629 0.876 0.114
F 0.945 0.916 0.292
F 0.810 0.985 0.628
F 0.702 0.946 0.398
F 0.621 0.577 0.392
F 0.258 0.038 0.436
F 0.162 0.240 0.337
F 0.872 0.980 0.012
F 0.958 0.858 0.472
F 0.623 0.693 0.239
F 0.319 0.503 0.273
F 0.839 0.237 0.342
F 0.108 0.882 0.148
F 0.918 0.128 0.194
F 0.255 0.972 0.625
F 0.433 0.913 0.256
F 0.109 0.537 0.422
F 0.620 0.179 0.189
F 0.473 0.231 0.333
F 0.370 0.976 0.031
F 0.474 0.893 0.494
F 0.827 0.500 0.272
F 0.289 0.189 0.182
F 0.162 0.745 0.323
Zr has 5 to 8 Po/F at 1.99–3.21 Å (uncounted ones from 2.42).
Volume 20.01 Å³/atom. Energy +5.7 meV/atom.
By those neighbours, the Zr polyhedra share corners, edges and faces with one another and form a three-dimensional network. All the bonds between cations and anions together form a three-dimensional network.

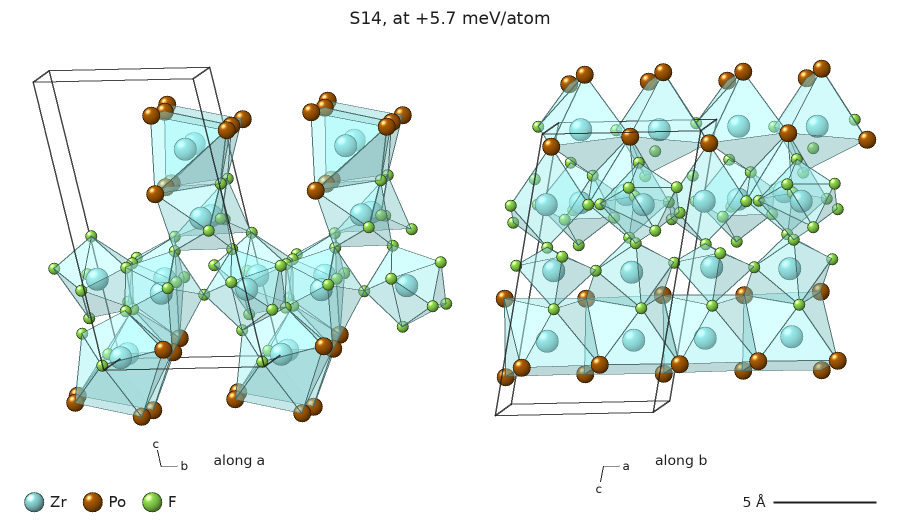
S14, at +5.7 meV/atom, seen along a (left) and along b (right), with its conventional cell outlined. Polyhedra are drawn round Zr.

S15, with 42 atoms in the cell that was calculated:
P1; a 7.841, b 7.847, c 14.783, α 97.9, β 100.3, γ 106.8
Zr 0.195 0.219 0.248
Zr 0.576 0.440 0.759
Zr 0.010 0.303 0.740
Zr 0.199 0.315 0.495
Zr 0.933 0.352 0.981
Zr 0.193 0.773 0.250
Zr 0.526 0.908 0.708
Zr 0.989 0.775 0.730
Zr 0.188 0.792 0.494
Zr 0.946 0.847 0.982
Po 0.610 0.499 0.966
Po 0.866 0.883 0.177
Po 0.309 0.503 0.131
Po 0.431 0.110 0.395
Po 0.640 0.996 0.918
Po 0.888 0.386 0.183
Po 0.340 0.003 0.124
Po 0.412 0.592 0.393
F 0.095 0.301 0.878
F 0.041 0.047 0.719
F 0.029 0.195 0.370
F 0.045 0.317 0.606
F 0.418 0.368 0.610
F 0.007 0.751 0.590
F 0.418 0.988 0.585
F 0.035 0.133 0.011
F 0.117 0.039 0.513
F 0.290 0.357 0.760
F 0.752 0.120 0.681
F 0.336 0.682 0.599
F 0.093 0.914 0.868
F 0.497 0.168 0.747
F 0.024 0.749 0.368
F 0.105 0.583 0.772
F 0.731 0.801 0.675
F 0.823 0.367 0.819
F 0.790 0.494 0.675
F 0.046 0.625 0.965
F 0.058 0.504 0.475
F 0.267 0.870 0.734
F 0.812 0.683 0.822
F 0.488 0.662 0.755
Zr has 7 or 8 Po/F at 1.99–3.22 Å (uncounted ones from 2.73).
Volume 19.99 Å³/atom. Energy +6.1 meV/atom.

S16, with 42 atoms in the cell that was calculated:
P1; a 7.678, b 8.774, c 14.764, α 90.3, β 104.9, γ 115.8
Zr 0.887 0.608 0.724
Zr 0.129 0.035 0.249
Zr 0.677 0.911 0.485
Zr 0.606 0.084 0.729
Zr 0.683 0.902 0.984
Zr 0.370 0.562 0.732
Zr 0.594 0.035 0.249
Zr 0.154 0.918 0.484
Zr 0.166 0.115 0.746
Zr 0.137 0.903 0.985
Po 0.535 0.562 0.562
Po 0.677 0.755 0.165
Po 0.398 0.221 0.134
Po 0.515 0.192 0.405
Po 0.048 0.587 0.566
Po 0.173 0.745 0.160
Po 0.896 0.216 0.141
Po 0.005 0.176 0.404
F 0.767 0.339 0.710
F 0.415 0.905 0.987
F 0.525 0.816 0.350
F 0.025 0.992 0.597
F 0.396 0.077 0.601
F 0.917 0.131 0.775
F 0.651 0.063 0.871
F 0.239 0.071 0.884
F 0.188 0.305 0.658
F 0.835 0.787 0.449
F 0.653 0.568 0.785
F 0.541 0.830 0.722
F 0.938 0.859 0.740
F 0.040 0.711 0.876
F 0.075 0.823 0.348
F 0.969 0.041 0.964
F 0.710 0.045 0.610
F 0.479 0.234 0.767
F 0.833 0.750 0.980
F 0.490 0.712 0.872
F 0.292 0.940 0.739
F 0.378 0.838 0.485
F 0.130 0.554 0.776
F 0.299 0.364 0.823
Zr has 6 to 8 Po/F at 1.99–3.16 Å (uncounted ones from 2.54).
Volume 20.41 Å³/atom. Energy +6.2 meV/atom.

S17, with 42 atoms in the cell that was calculated:
P1; a 7.714, b 8.685, c 14.561, α 74.5, β 82.3, γ 63.7
Zr 0.927 0.072 0.764
Zr 0.012 0.200 0.267
Zr 0.764 0.726 0.272
Zr 0.896 0.344 0.522
Zr 0.648 0.044 0.034
Zr 0.470 0.072 0.764
Zr 0.507 0.200 0.267
Zr 0.224 0.727 0.271
Zr 0.349 0.346 0.522
Zr 0.143 0.052 0.030
Po 0.223 0.358 0.090
Po 0.061 0.307 0.844
Po 0.798 0.812 0.886
Po 0.259 0.023 0.615
Po 0.744 0.323 0.086
Po 0.555 0.311 0.852
Po 0.294 0.826 0.879
Po 0.770 0.004 0.610
F 0.780 0.750 0.130
F 0.049 0.470 0.566
F 0.806 0.353 0.657
F 0.790 0.584 0.414
F 0.931 0.221 0.411
F 0.066 0.578 0.282
F 0.637 0.919 0.351
F 0.945 0.949 0.034
F 0.144 0.345 0.437
F 0.831 0.464 0.260
F 0.571 0.999 0.191
F 0.493 0.222 0.411
F 0.258 0.750 0.129
F 0.274 0.143 0.319
F 0.363 0.354 0.656
F 0.270 0.584 0.414
F 0.927 0.879 0.234
F 0.492 0.728 0.280
F 0.120 0.919 0.350
F 0.439 0.953 0.041
F 0.592 0.413 0.508
F 0.426 0.463 0.258
F 0.184 0.001 0.189
F 0.776 0.147 0.305
Zr has 7 or 8 Po/F at 2.00–3.32 Å (uncounted ones from 3.29).
Volume 20.06 Å³/atom. Energy +7.0 meV/atom.

S18, with 42 atoms in the cell that was calculated:
P1; a 4.085, b 6.728, c 35.802, α 90.6, β 91.4, γ 91.0
Zr 0.844 0.369 0.254
Zr 0.081 0.938 0.758
Zr 0.934 0.073 0.461
Zr 0.314 0.163 0.041
Zr 0.028 0.767 0.587
Zr 0.131 0.109 0.928
Zr 0.316 0.617 0.993
Zr 0.971 0.571 0.495
Zr 0.342 0.873 0.254
Zr 0.579 0.437 0.758
Po 0.359 0.537 0.306
Po 0.331 0.207 0.202
Po 0.068 0.273 0.705
Po 0.570 0.772 0.706
Po 0.096 0.603 0.810
Po 0.598 0.103 0.810
Po 0.859 0.037 0.306
Po 0.831 0.706 0.202
F 0.333 0.831 0.954
F 0.157 0.439 0.951
F 0.574 0.356 0.005
F 0.805 0.551 0.551
F 0.242 0.758 0.534
F 0.470 0.509 0.489
F 0.319 0.197 0.093
F 0.814 0.695 0.993
F 0.326 0.852 0.033
F 0.127 0.777 0.455
F 0.975 0.263 0.509
F 0.944 0.388 0.447
F 0.809 0.099 0.050
F 0.094 0.119 0.987
F 0.128 0.459 0.039
F 0.866 0.043 0.409
F 0.745 0.864 0.498
F 0.431 0.128 0.461
F 0.636 0.163 0.934
F 0.980 0.898 0.895
F 0.166 0.273 0.885
F 0.019 0.048 0.592
F 0.531 0.792 0.599
F 0.049 0.611 0.632
Zr has 6 to 8 Po/F at 1.89–3.00 Å (uncounted ones from 2.37).
Volume 23.42 Å³/atom. Energy +7.0 meV/atom.
By those neighbours, the Zr polyhedra share corners and edges with one another and form sheets. All the bonds between cations and anions together form sheets.

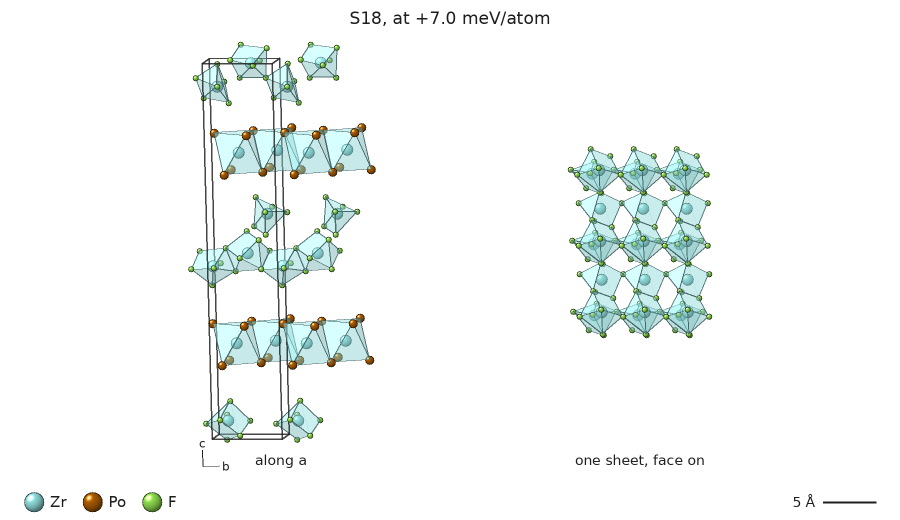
S18, at +7.0 meV/atom, seen along a (left) and as one sheet, face on (right), with its conventional cell outlined. Polyhedra are drawn round Zr.

S19, with 42 atoms in the cell that was calculated:
P1; a 7.750, b 8.524, c 14.496, α 84.3, β 81.8, γ 63.9
Zr 0.905 0.390 0.743
Zr 0.913 0.499 0.283
Zr 0.210 0.969 0.264
Zr 0.010 0.244 0.502
Zr 0.109 0.307 0.017
Zr 0.364 0.391 0.747
Zr 0.452 0.510 0.265
Zr 0.713 0.968 0.265
Zr 0.528 0.235 0.514
Zr 0.609 0.298 0.009
Po 0.482 0.019 0.077
Po 0.747 0.120 0.828
Po 0.001 0.602 0.860
Po 0.614 0.513 0.593
Po 0.984 0.002 0.088
Po 0.242 0.115 0.837
Po 0.513 0.591 0.851
Po 0.113 0.532 0.594
F 0.019 0.453 0.133
F 0.927 0.018 0.306
F 0.037 0.162 0.636
F 0.144 0.041 0.410
F 0.119 0.234 0.261
F 0.851 0.737 0.348
F 0.243 0.738 0.338
F 0.811 0.399 0.013
F 0.823 0.114 0.527
F 0.435 0.413 0.402
F 0.394 0.745 0.187
F 0.751 0.399 0.220
F 0.481 0.456 0.124
F 0.609 0.615 0.328
F 0.507 0.150 0.646
F 0.635 0.057 0.408
F 0.180 0.527 0.250
F 0.460 0.947 0.309
F 0.829 0.330 0.390
F 0.310 0.411 0.000
F 0.311 0.156 0.506
F 0.537 0.235 0.258
F 0.790 0.737 0.196
F 0.065 0.421 0.403
Zr has 6 to 9 Po/F at 1.99–3.30 Å (uncounted ones from 3.08).
Volume 20.25 Å³/atom. Energy +7.8 meV/atom.

S20, with 42 atoms in the cell that was calculated:
P1; a 7.721, b 8.576, c 14.585, α 90.1, β 97.7, γ 116.7
Zr 0.689 0.618 0.746
Zr 0.512 0.498 0.271
Zr 0.805 0.037 0.270
Zr 0.761 0.787 0.514
Zr 0.561 0.690 0.012
Zr 0.232 0.618 0.746
Zr 0.052 0.498 0.270
Zr 0.298 0.036 0.270
Zr 0.214 0.786 0.514
Zr 0.066 0.695 0.010
Po 0.471 0.970 0.087
Po 0.117 0.885 0.838
Po 0.381 0.403 0.854
Po 0.865 0.499 0.596
Po 0.981 0.990 0.090
Po 0.624 0.894 0.844
Po 0.883 0.415 0.847
Po 0.351 0.476 0.594
F 0.512 0.546 0.132
F 0.075 0.058 0.320
F 0.782 0.855 0.648
F 0.802 0.966 0.413
F 0.715 0.770 0.264
F 0.444 0.283 0.354
F 0.946 0.283 0.353
F 0.763 0.588 0.015
F 0.072 0.933 0.558
F 0.168 0.600 0.405
F 0.844 0.254 0.194
F 0.117 0.770 0.264
F 0.030 0.548 0.132
F 0.782 0.495 0.278
F 0.327 0.854 0.649
F 0.302 0.966 0.414
F 0.203 0.353 0.243
F 0.566 0.044 0.313
F 0.939 0.733 0.428
F 0.255 0.579 0.008
F 0.516 0.846 0.509
F 0.357 0.651 0.266
F 0.436 0.253 0.194
F 0.566 0.600 0.406
Zr has 7 or 8 Po/F at 2.00–3.30 Å (uncounted ones from 3.13).
Volume 20.31 Å³/atom. Energy +7.8 meV/atom.

S21, with 42 atoms in the cell that was calculated:
P1; a 7.782, b 7.872, c 14.906, α 98.0, β 102.7, γ 105.2
Zr 0.180 0.706 0.246
Zr 0.571 0.471 0.742
Zr 0.984 0.805 0.723
Zr 0.172 0.794 0.484
Zr 0.922 0.837 0.974
Zr 0.181 0.251 0.247
Zr 0.560 0.951 0.743
Zr 0.008 0.318 0.735
Zr 0.177 0.288 0.487
Zr 0.928 0.339 0.972
Po 0.602 0.498 0.946
Po 0.854 0.371 0.167
Po 0.304 0.980 0.130
Po 0.398 0.073 0.394
Po 0.592 0.994 0.948
Po 0.872 0.878 0.173
Po 0.322 0.483 0.127
Po 0.418 0.583 0.403
F 0.094 0.848 0.865
F 0.076 0.579 0.715
F 0.001 0.690 0.356
F 0.015 0.790 0.587
F 0.411 0.354 0.598
F 0.054 0.274 0.597
F 0.763 0.228 0.647
F 0.028 0.619 0.980
F 0.102 0.528 0.506
F 0.280 0.892 0.743
F 0.841 0.458 0.799
F 0.400 0.903 0.597
F 0.119 0.379 0.880
F 0.510 0.195 0.736
F 0.007 0.235 0.359
F 0.074 0.081 0.737
F 0.749 0.895 0.669
F 0.823 0.145 0.810
F 0.748 0.580 0.659
F 0.024 0.113 0.971
F 0.061 0.011 0.481
F 0.298 0.393 0.752
F 0.772 0.769 0.809
F 0.458 0.672 0.704
Zr has 7 or 8 Po/F at 1.95–3.22 Å (uncounted ones from 2.58).
Volume 20.02 Å³/atom. Energy +7.9 meV/atom.

S23, with 42 atoms in the cell that was calculated:
P1; a 4.083, b 6.713, c 36.424, α 90.7, β 91.3, γ 90.9
Zr 0.789 0.422 0.255
Zr 0.465 0.540 0.759
Zr 0.930 0.068 0.460
Zr 0.651 0.824 0.040
Zr 0.036 0.772 0.585
Zr 0.459 0.766 0.929
Zr 0.650 0.277 0.992
Zr 0.971 0.568 0.495
Zr 0.289 0.925 0.255
Zr 0.965 0.041 0.760
Po 0.305 0.589 0.306
Po 0.777 0.758 0.203
Po 0.955 0.374 0.708
Po 0.454 0.876 0.708
Po 0.479 0.208 0.812
Po 0.981 0.707 0.811
Po 0.805 0.089 0.306
Po 0.279 0.260 0.203
F 0.670 0.489 0.954
F 0.488 0.098 0.952
F 0.910 0.017 0.004
F 0.814 0.550 0.550
F 0.241 0.762 0.532
F 0.469 0.503 0.489
F 0.655 0.858 0.091
F 0.149 0.358 0.993
F 0.663 0.512 0.032
F 0.125 0.772 0.455
F 0.971 0.258 0.508
F 0.943 0.385 0.447
F 0.145 0.761 0.048
F 0.429 0.778 0.987
F 0.463 0.120 0.038
F 0.863 0.039 0.409
F 0.742 0.861 0.497
F 0.428 0.123 0.461
F 0.966 0.823 0.936
F 0.304 0.551 0.898
F 0.496 0.927 0.886
F 0.028 0.053 0.591
F 0.539 0.798 0.596
F 0.058 0.619 0.629
Zr has 6 to 8 Po/F at 1.89–3.00 Å (uncounted ones from 2.37).
Volume 23.76 Å³/atom. Energy +8.0 meV/atom.
By those neighbours, the Zr polyhedra share corners and edges with one another and form sheets. All the bonds between cations and anions together form sheets.

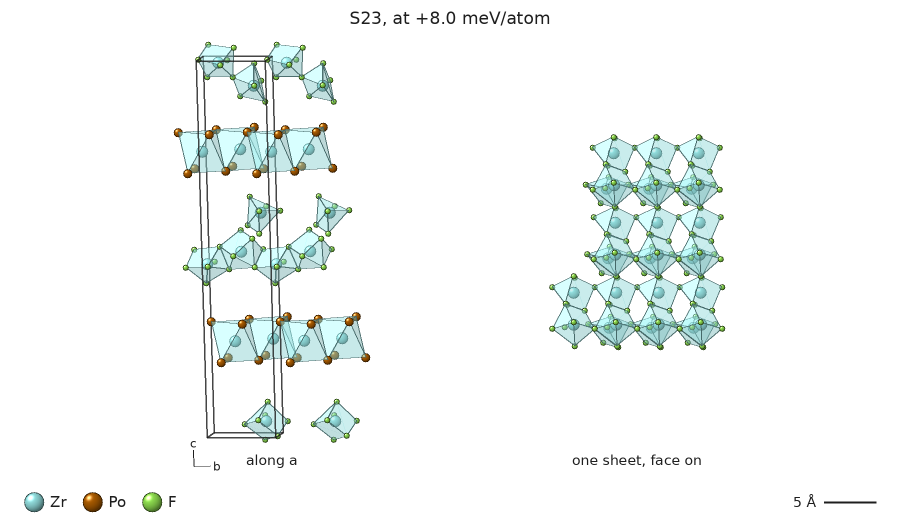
S23, at +8.0 meV/atom, seen along a (left) and as one sheet, face on (right), with its conventional cell outlined. Polyhedra are drawn round Zr.

S55, with 42 atoms in the cell that was calculated:
P1; a 4.094, b 6.782, c 36.041, α 90.8, β 90.8, γ 90.5
Zr 0.798 0.352 0.250
Zr 0.085 0.909 0.760
Zr 0.855 0.239 0.435
Zr 0.287 0.144 0.039
Zr 0.061 0.741 0.594
Zr 0.117 0.090 0.927
Zr 0.290 0.597 0.992
Zr 0.011 0.747 0.496
Zr 0.298 0.853 0.251
Zr 0.584 0.406 0.761
Po 0.308 0.520 0.302
Po 0.292 0.186 0.199
Po 0.579 0.741 0.708
Po 0.094 0.576 0.812
Po 0.596 0.073 0.812
Po 0.078 0.241 0.709
Po 0.809 0.020 0.302
Po 0.792 0.686 0.199
F 0.308 0.810 0.954
F 0.140 0.420 0.951
F 0.548 0.337 0.004
F 0.042 0.564 0.544
F 0.048 0.924 0.546
F 0.515 0.747 0.509
F 0.285 0.177 0.092
F 0.788 0.674 0.992
F 0.297 0.834 0.032
F 0.203 0.748 0.448
F 0.865 0.467 0.477
F 0.859 0.430 0.397
F 0.780 0.081 0.048
F 0.074 0.102 0.986
F 0.100 0.439 0.038
F 0.826 0.022 0.401
F 0.875 0.029 0.479
F 0.357 0.244 0.443
F 0.619 0.137 0.934
F 0.984 0.880 0.894
F 0.147 0.255 0.885
F 0.064 0.957 0.628
F 0.559 0.742 0.589
F 0.059 0.521 0.626
Zr has 6 or 7 Po/F at 1.90–3.00 Å (uncounted ones from 2.39).
Volume 23.82 Å³/atom. Energy +12.9 meV/atom.
By those neighbours, the Zr polyhedra share corners and edges with one another and form sheets. All the bonds between cations and anions together form sheets.

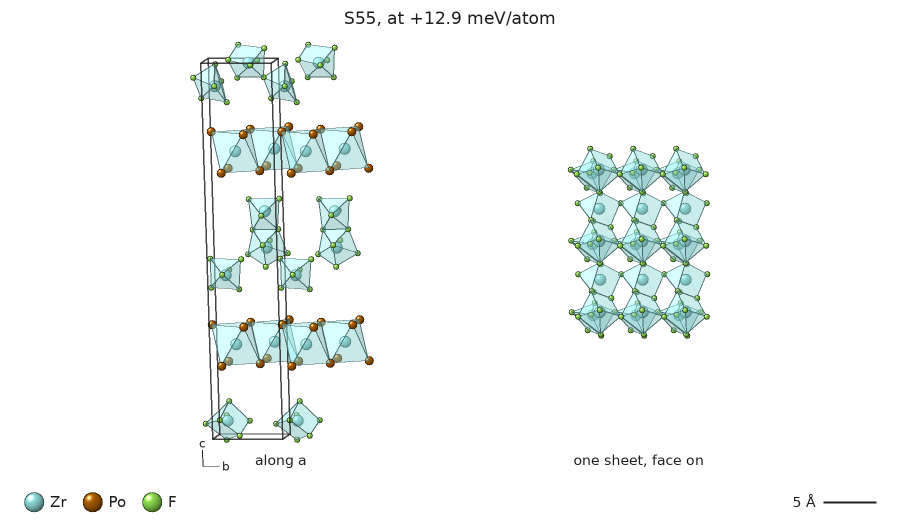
S55, at +12.9 meV/atom, seen along a (left) and as one sheet, face on (right), with its conventional cell outlined. Polyhedra are drawn round Zr.

S143, with 42 atoms in the cell that was calculated:
P1; a 4.118, b 6.821, c 36.701, α 92.6, β 93.0, γ 90.7
Zr 0.970 0.969 0.754
Zr 0.423 0.157 0.241
Zr 0.751 0.940 0.555
Zr 0.445 0.115 0.967
Zr 0.517 0.385 0.401
Zr 0.345 0.963 0.076
Zr 0.463 0.624 0.991
Zr 0.592 0.396 0.496
Zr 0.468 0.463 0.754
Zr 0.926 0.656 0.241
Po 0.449 0.791 0.704
Po 0.496 0.140 0.805
Po 0.952 0.330 0.292
Po 0.402 0.482 0.190
Po 0.903 0.982 0.190
Po 0.452 0.832 0.291
Po 0.950 0.291 0.703
Po 0.996 0.639 0.804
F 0.260 0.010 0.021
F 0.467 0.692 0.047
F 0.723 0.887 0.991
F 0.552 0.572 0.448
F 0.525 0.215 0.448
F 0.086 0.419 0.486
F 0.454 0.090 0.916
F 0.972 0.569 0.999
F 0.458 0.431 0.949
F 0.426 0.351 0.543
F 0.695 0.677 0.518
F 0.747 0.753 0.592
F 0.953 0.185 0.965
F 0.484 0.339 0.011
F 0.243 0.812 0.955
F 0.834 0.152 0.590
F 0.771 0.115 0.509
F 0.250 0.928 0.548
F 0.843 0.981 0.074
F 0.363 0.217 0.099
F 0.323 0.803 0.117
F 0.499 0.153 0.369
F 0.018 0.386 0.405
F 0.490 0.580 0.365
Zr has 6 to 8 Po/F at 1.89–3.01 Å (uncounted ones from 2.95).
Volume 24.48 Å³/atom. Energy +21.4 meV/atom.
By those neighbours, the Zr polyhedra share corners and edges with one another and form sheets. All the bonds between cations and anions together form sheets.

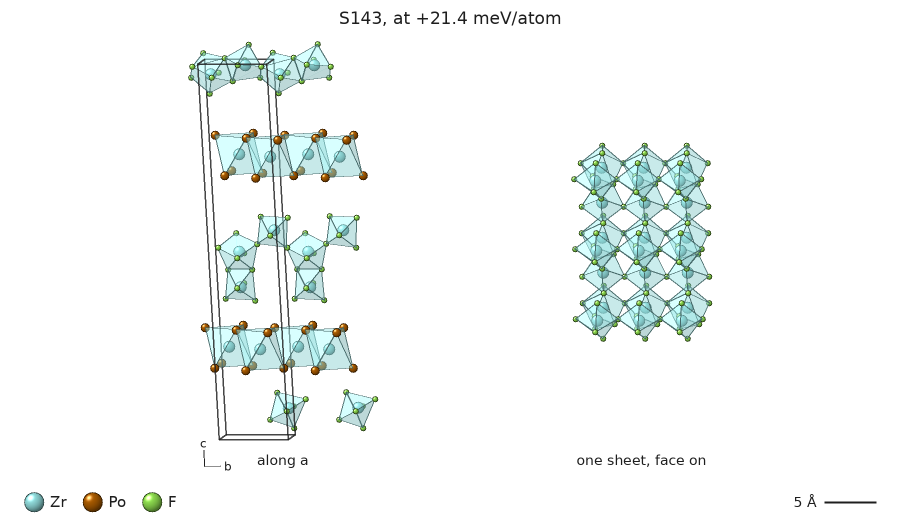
S143, at +21.4 meV/atom, seen along a (left) and as one sheet, face on (right), with its conventional cell outlined. Polyhedra are drawn round Zr.

S221, with 42 atoms in the cell that was calculated:
P1; a 4.083, b 6.527, c 36.560, α 94.7, β 93.1, γ 90.1
Zr 0.774 0.517 0.746
Zr 0.276 0.263 0.247
Zr 0.678 0.567 0.562
Zr 0.868 0.468 0.933
Zr 0.363 0.499 0.419
Zr 0.690 0.534 0.077
Zr 0.869 0.003 0.009
Zr 0.438 0.034 0.495
Zr 0.274 0.017 0.746
Zr 0.776 0.766 0.247
Po 0.246 0.335 0.694
Po 0.298 0.701 0.799
Po 0.801 0.449 0.299
Po 0.249 0.581 0.195
Po 0.748 0.081 0.194
Po 0.301 0.948 0.300
Po 0.747 0.834 0.694
Po 0.799 0.201 0.799
F 0.123 0.021 0.055
F 0.713 0.762 0.113
F 0.891 0.238 0.973
F 0.928 0.028 0.477
F 0.384 0.268 0.457
F 0.380 0.771 0.456
F 0.363 0.995 0.992
F 0.682 0.279 0.036
F 0.886 0.740 0.971
F 0.225 0.049 0.540
F 0.646 0.776 0.519
F 0.646 0.310 0.521
F 0.372 0.475 0.943
F 0.844 0.236 0.898
F 0.855 0.651 0.896
F 0.694 0.804 0.596
F 0.171 0.560 0.553
F 0.690 0.384 0.600
F 0.188 0.530 0.069
F 0.683 0.746 0.035
F 0.713 0.341 0.113
F 0.342 0.273 0.382
F 0.867 0.505 0.427
F 0.350 0.688 0.381
Zr has 6 or 7 Po/F at 1.89–3.00 Å.
Volume 23.09 Å³/atom. Energy +27.4 meV/atom.
By those neighbours, the Zr polyhedra share corners and edges with one another and form sheets. All the bonds between cations and anions together form sheets.

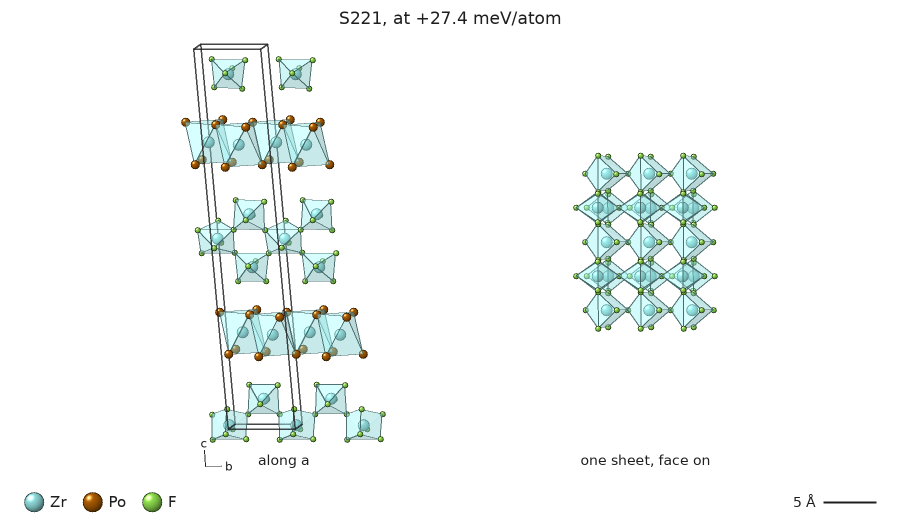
S221, at +27.4 meV/atom, seen along a (left) and as one sheet, face on (right), with its conventional cell outlined. Polyhedra are drawn round Zr.

S227, with 42 atoms in the cell that was calculated:
P1; a 4.095, b 6.652, c 36.861, α 88.9, β 88.3, γ 89.9
Zr 0.755 0.191 0.263
Zr 0.360 0.089 0.753
Zr 0.685 0.988 0.444
Zr 0.978 0.274 0.072
Zr 0.401 0.972 0.583
Zr 0.831 0.750 0.916
Zr 0.836 0.789 0.011
Zr 0.461 0.482 0.509
Zr 0.256 0.691 0.263
Zr 0.860 0.587 0.753
Po 0.244 0.346 0.314
Po 0.270 0.035 0.212
Po 0.876 0.933 0.701
Po 0.349 0.745 0.804
Po 0.850 0.245 0.804
Po 0.376 0.431 0.701
Po 0.744 0.847 0.314
Po 0.772 0.536 0.212
F 0.966 0.077 0.026
F 0.819 0.586 0.966
F 0.990 0.513 0.032
F 0.953 0.478 0.527
F 0.411 0.228 0.546
F 0.407 0.721 0.547
F 0.339 0.792 0.997
F 0.828 0.953 0.960
F 0.619 0.797 0.057
F 0.243 0.489 0.465
F 0.660 0.751 0.485
F 0.663 0.222 0.483
F 0.015 0.047 0.104
F 0.479 0.283 0.064
F 0.936 0.464 0.110
F 0.691 0.778 0.410
F 0.180 0.990 0.453
F 0.687 0.189 0.407
F 0.330 0.751 0.920
F 0.841 0.516 0.887
F 0.837 0.957 0.879
F 0.388 0.171 0.619
F 0.903 0.974 0.574
F 0.395 0.767 0.620
Zr has 6 or 7 Po/F at 1.89–3.00 Å.
Volume 23.89 Å³/atom. Energy +27.9 meV/atom.
By those neighbours, the Zr polyhedra share corners and edges with one another and form sheets. All the bonds between cations and anions together form sheets.

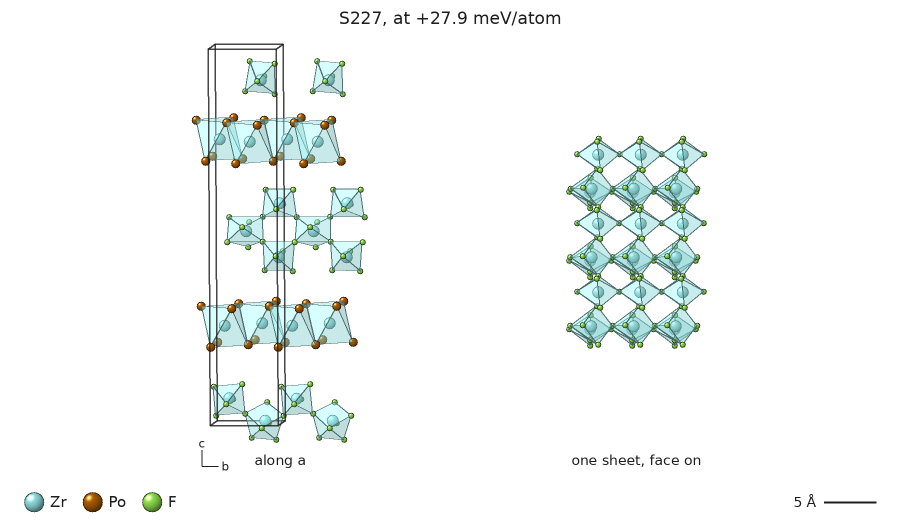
S227, at +27.9 meV/atom, seen along a (left) and as one sheet, face on (right), with its conventional cell outlined. Polyhedra are drawn round Zr.

The lowest state's formation energy from the elements is -2.991 eV per atom. It lies at +73.7 meV/atom against the lowest mixture of the competing phases that were tried. At 0 K in this potential, Zr5Po4F12 is unstable against decomposition into ZrPo2 and ZrF4. In this potential, at 100, 200, 300, 450, 600, 750 and 900 K Zr5Po4F12 is unstable, and would split into ZrF4 and ZrPo2.
